# Powder patterns and thermal motion: LiPa2Cr6CuO24, polymorph S134

DFT here is VASP in r²SCAN+rVV10.

The nominal charges in LiPa2Cr6CuO24 are Li +1, Pa +5, Cr +6, Cu +1 and O -2.

The potential here is PET-OMat (pet-omat-s v1.0.0), an open one that learned PBE and covers these elements. It has no spin–orbit coupling, and no bar covers that. Pa is given a mass of 231.04, and the heat and damage of radioactive decay are left out.

A powder pattern is how a laboratory would recognise the phase. The lines' places follow from the cell by Bragg's law, λ = 2d sin θ, and their strengths from the structure factor F = Σ f·exp(−2π² g·U·g)·exp(2πi g·r), summed over the atoms. Here g is the reciprocal vector of length 1/d, r an atom's place, U its tensor of mean square displacements, and f its scattering strength. For X-rays f starts at the atomic number and falls with sin θ/λ, and for neutrons it's a fixed length, which doesn't grow with the atomic number. Both come from standard tables for neutral, natural atoms. The wavelength is set to λ = 1.5406 Å (copper Kα₁) throughout.

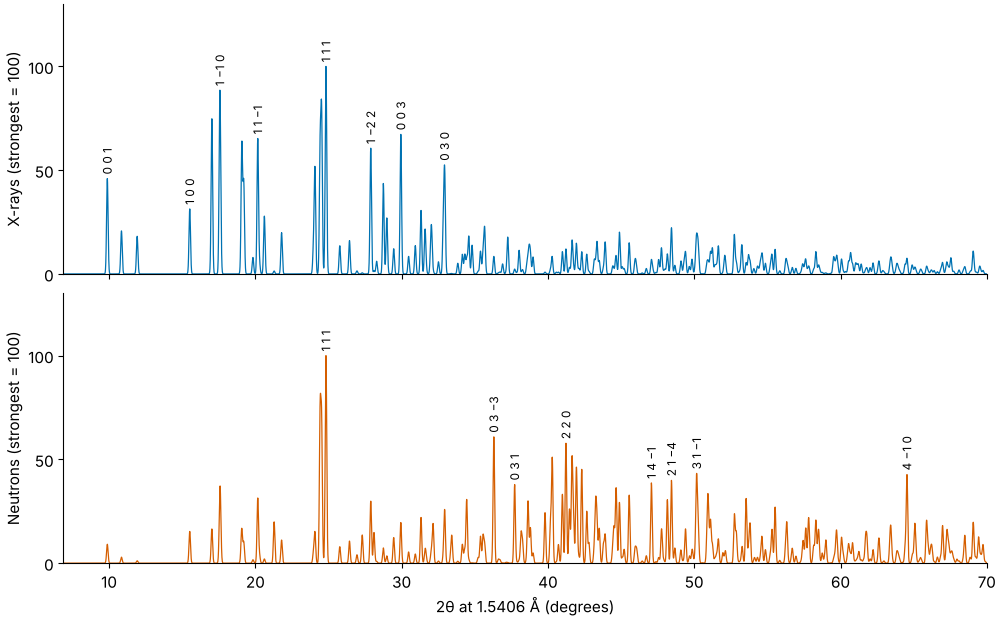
The calculated powder pattern of S134, for X-rays (top) and neutrons (bottom). Lines are given a full width of 0.12°, and some strong peaks are labelled, in the conventional cell of S134, by the reflection that adds the most at their top.

## Polymorph S134

DFT's static cell, in P1, has a = 5.779, b = 8.743 and c = 9.529 Å, with α = 109.5°, β = 92.7° and γ = 97.3°. No thermal expansion could be calculated for it, so that cell is used, and a warm sample's lines would shift.

### Thermal motion

An atom of mass m has U = Σ E·e·e*/(m·ω²), averaged over the mesh's wave vectors and summed over the branches, where E is a mode's energy with its zero-point part and e the atom's part of its eigenvector. These come from PET-OMat's harmonic phonons, on a mesh of 10×8×6. A finite mesh misses a little of the longest waves' motion. At 300 K the distinct sites have the following, in Å², with B = 8π²U for the mean.

| Element and Wyckoff letter | x | y | z | Least U | Middle | Greatest | Mean U | B |
| --- | --- | --- | --- | --- | --- | --- | --- | --- |
| Li a | 0.1928 | 0.0790 | 0.0249 | 0.0218 | 0.0221 | 0.0602 | 0.0347 | 2.74 |
| O a | 0.0226 | 0.8352 | 0.9811 | 0.0176 | 0.0285 | 0.2983 | 0.1148 | 9.06 |
| O a | 0.2059 | 0.1209 | 0.2490 | 0.0157 | 0.0269 | 0.0539 | 0.0322 | 2.54 |
| O a | 0.7194 | 0.8833 | 0.7481 | 0.0160 | 0.0200 | 0.0583 | 0.0314 | 2.48 |
| O a | 0.8885 | 0.1647 | 0.0065 | 0.0173 | 0.0219 | 0.0481 | 0.0291 | 2.30 |
| O a | 0.2586 | 0.9775 | 0.8017 | 0.0158 | 0.0373 | 0.0403 | 0.0311 | 2.46 |
| O a | 0.6707 | 0.0252 | 0.1823 | 0.0134 | 0.0325 | 0.0547 | 0.0335 | 2.65 |
| O a | 0.1646 | 0.9390 | 0.5183 | 0.0112 | 0.0360 | 0.0555 | 0.0343 | 2.70 |
| O a | 0.7616 | 0.0697 | 0.4701 | 0.0111 | 0.0328 | 0.0405 | 0.0281 | 2.22 |
| O a | 0.1637 | 0.6052 | 0.0810 | 0.0147 | 0.0295 | 0.0751 | 0.0398 | 3.14 |
| O a | 0.2807 | 0.4386 | 0.2831 | 0.0185 | 0.0228 | 0.0316 | 0.0243 | 1.92 |
| O a | 0.6398 | 0.5635 | 0.7054 | 0.0187 | 0.0251 | 0.0300 | 0.0246 | 1.94 |
| O a | 0.7620 | 0.4010 | 0.9086 | 0.0144 | 0.0301 | 0.0453 | 0.0299 | 2.36 |
| O a | 0.8948 | 0.8109 | 0.2593 | 0.0224 | 0.0323 | 0.0450 | 0.0333 | 2.63 |
| O a | 0.4525 | 0.7674 | 0.9494 | 0.0126 | 0.0230 | 0.3611 | 0.1323 | 10.44 |
| O a | 0.5373 | 0.3156 | 0.4521 | 0.0198 | 0.0310 | 0.0425 | 0.0311 | 2.46 |
| O a | 0.8581 | 0.6694 | 0.5031 | 0.0139 | 0.0284 | 0.0638 | 0.0354 | 2.79 |
| O a | 0.8266 | 0.4606 | 0.2098 | 0.0113 | 0.0253 | 0.0351 | 0.0239 | 1.89 |
| O a | 0.4861 | 0.1884 | 0.6881 | 0.0168 | 0.0280 | 0.0469 | 0.0306 | 2.41 |
| O a | 0.0287 | 0.1926 | 0.7320 | 0.0191 | 0.0338 | 0.0412 | 0.0313 | 2.47 |
| O a | 0.4369 | 0.8192 | 0.3010 | 0.0165 | 0.0317 | 0.0531 | 0.0337 | 2.66 |
| O a | 0.0761 | 0.3377 | 0.4912 | 0.0137 | 0.0257 | 0.0472 | 0.0288 | 2.28 |
| O a | 0.0966 | 0.5434 | 0.7793 | 0.0100 | 0.0239 | 0.0570 | 0.0303 | 2.39 |
| O a | 0.4668 | 0.2465 | 0.0390 | 0.0131 | 0.0241 | 0.0718 | 0.0363 | 2.87 |
| O a | 0.3926 | 0.6919 | 0.5352 | 0.0215 | 0.0311 | 0.0484 | 0.0337 | 2.66 |
| Cr a | 0.2762 | 0.3002 | 0.3693 | 0.0124 | 0.0174 | 0.0210 | 0.0169 | 1.34 |
| Cr a | 0.6506 | 0.7047 | 0.6206 | 0.0123 | 0.0149 | 0.0288 | 0.0187 | 1.47 |
| Cr a | 0.7358 | 0.3175 | 0.0416 | 0.0093 | 0.0106 | 0.0357 | 0.0185 | 1.46 |
| Cr a | 0.2346 | 0.0699 | 0.6852 | 0.0085 | 0.0159 | 0.0183 | 0.0143 | 1.13 |
| Cr a | 0.6893 | 0.9362 | 0.3043 | 0.0084 | 0.0155 | 0.0202 | 0.0147 | 1.16 |
| Cr a | 0.1833 | 0.6890 | 0.9475 | 0.0084 | 0.0112 | 0.1336 | 0.0511 | 4.03 |
| Cu a | 0.7166 | 0.9342 | 0.9653 | 0.0120 | 0.0142 | 0.0843 | 0.0368 | 2.91 |
| Pa a | 0.8054 | 0.3411 | 0.6618 | 0.0080 | 0.0127 | 0.0184 | 0.0130 | 1.03 |
| Pa a | 0.1191 | 0.6655 | 0.3276 | 0.0079 | 0.0141 | 0.0200 | 0.0140 | 1.10 |

| T (K) | Mean U of Li | Mean U of O | Mean U of Cr | Mean U of Cu | Mean U of Pa |
| --- | --- | --- | --- | --- | --- |
| 0 | 0.0101 | 0.0056 | 0.0020 | 0.0030 | 0.0010 |
| 100 | 0.0156 | 0.0146 | 0.0079 | 0.0128 | 0.0046 |
| 200 | 0.0246 | 0.0265 | 0.0151 | 0.0247 | 0.0091 |
| 300 | 0.0347 | 0.0389 | 0.0224 | 0.0368 | 0.0135 |
| 400 | 0.0452 | 0.0514 | 0.0297 | 0.0490 | 0.0180 |
| 600 | 0.0666 | 0.0767 | 0.0444 | 0.0733 | 0.0269 |
| 900 | 0.0991 | 0.1146 | 0.0664 | 0.1099 | 0.0404 |

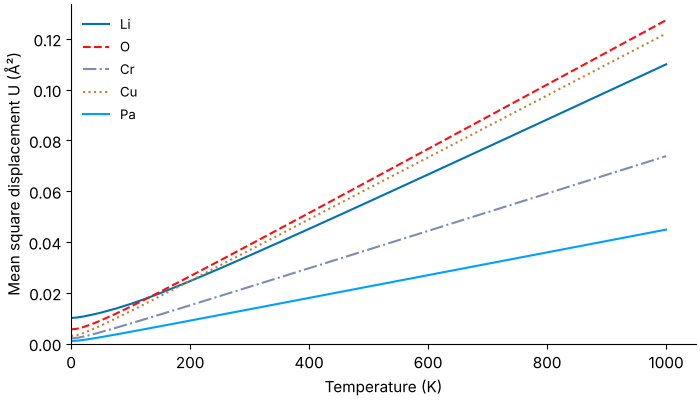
The harmonic mean square displacement along one direction in S134, averaged over directions and over each element's atoms. What remains at 0 K is zero-point motion.

### The strongest X-ray line, worked through

For 0 1 1, d = 5.2033 Å, so 2θ = 17.03° and sin θ/λ = 0.0961 per Å. Each element's sum is over its atoms in the calculated cell of 34, and holds their phases and thermal factors.

| Element | f (electrons) | Sum, real part | Imaginary part |
| --- | --- | --- | --- |
| Li | 2.25 | 0.780 | 0.597 |
| O | 7.30 | 0.032 | −0.007 |
| Cr | 21.92 | −2.112 | 0.035 |
| Cu | 27.22 | 0.794 | −0.581 |
| Pa | 85.42 | 1.987 | −0.025 |

Adding f times each sum gives |F| = 147.9 electrons. The line's strength is |F|² times the number of equivalent reflections, 2, times the Lorentz and polarisation factor (1 + cos²2θ)/(sin²θ·cos θ) = 88.3. Neutrons have the same form without the factor 1 + cos²2θ.

### Lines

From 2θ = 3.1° to 70°, 351 distinct reflections reach 1% of the strongest for X-rays or for neutrons. These are the 150 strongest. Reflections that overlap are listed apart.

| h k l | d (Å) | 2θ (°) | Equivalents | X-ray F (electrons) | X-ray strength (strongest = 100) | Neutron F (fm) | Neutron strength (strongest = 100) |
| --- | --- | --- | --- | --- | --- | --- | --- |
| 0 0 1 | 8.9451 | 9.88 | 2 | 66.7 | 61.4 | 7.1 | 13.0 |
| 0 1 0 | 8.1498 | 10.85 | 2 | 49.2 | 27.7 | 4.4 | 4.1 |
| 0 1 −1 | 7.4181 | 11.92 | 2 | 50.6 | 24.2 | 3.0 | 1.6 |
| 1 0 0 | 5.7068 | 15.51 | 2 | 87.0 | 41.9 | 14.3 | 21.9 |
| 0 1 1 | 5.2033 | 17.03 | 2 | 147.9 | 100.0 | 16.3 | 23.6 |
| 1 −1 0 | 5.0449 | 17.57 | 2 | 147.5 | 93.3 | 19.3 | 31.3 |
| 1 0 −1 | 5.0315 | 17.61 | 2 | 90.5 | 34.9 | 18.3 | 28.0 |
| 0 1 −2 | 4.6482 | 19.08 | 2 | 146.7 | 77.9 | 16.0 | 18.2 |
| 1 0 1 | 4.6173 | 19.21 | 2 | 126.9 | 57.5 | 14.2 | 14.2 |
| 0 0 2 | 4.4725 | 19.83 | 2 | 56.3 | 10.6 | 6.0 | 2.3 |
| 1 1 −1 | 4.4004 | 20.16 | 2 | 163.9 | 86.7 | 26.4 | 44.6 |
| 0 2 −1 | 4.3050 | 20.62 | 2 | 109.9 | 37.2 | 6.9 | 2.9 |
| −1 1 1 | 4.1714 | 21.28 | 2 | 25.6 | 1.9 | 22.3 | 28.5 |
| 0 2 0 | 4.0749 | 21.79 | 2 | 98.4 | 26.6 | 17.0 | 16.0 |
| 0 2 −2 | 3.7091 | 23.97 | 2 | 84.2 | 16.0 | 12.3 | 6.9 |
| 1 0 −2 | 3.6938 | 24.07 | 2 | 173.1 | 66.9 | 21.4 | 20.8 |
| 1 −2 1 | 3.6411 | 24.43 | 2 | 189.5 | 77.7 | 47.6 | 100.0 |
| 1 1 −2 | 3.6261 | 24.53 | 2 | 215.1 | 99.3 | 45.8 | 91.9 |
| 1 1 1 | 3.5849 | 24.82 | 2 | 206.1 | 88.9 | 46.4 | 91.9 |
| 1 −1 2 | 3.5823 | 24.83 | 2 | 24.5 | 1.3 | 16.0 | 10.9 |
| 1 −2 0 | 3.5808 | 24.85 | 2 | 152.2 | 48.4 | 32.6 | 45.4 |
| 0 1 2 | 3.4543 | 25.77 | 2 | 96.9 | 18.2 | 16.9 | 11.4 |
| 1 0 2 | 3.3691 | 26.43 | 2 | 108.2 | 21.5 | 20.0 | 15.2 |
| 1 2 −1 | 3.2634 | 27.31 | 2 | 20.6 | 0.7 | 23.4 | 19.4 |
| 1 −2 2 | 3.1967 | 27.89 | 2 | 222.6 | 81.1 | 35.4 | 42.8 |
| 0 1 −3 | 3.1719 | 28.11 | 2 | 35.5 | 2.0 | 25.0 | 21.1 |
| 1 2 0 | 3.1029 | 28.75 | 2 | 194.9 | 58.3 | 18.0 | 10.5 |
| −1 2 1 | 3.0780 | 28.99 | 2 | 154.7 | 36.1 | 12.6 | 5.0 |
| 1 2 −2 | 3.0299 | 29.46 | 2 | 105.6 | 16.3 | 23.9 | 17.7 |
| 0 0 3 | 2.9817 | 29.94 | 2 | 252.9 | 89.9 | 30.6 | 28.0 |
| 0 2 −3 | 2.9309 | 30.48 | 2 | 91.4 | 11.3 | 16.3 | 7.7 |
| 0 3 −1 | 2.8885 | 30.93 | 2 | 117.9 | 18.2 | 15.0 | 6.3 |
| 2 0 0 | 2.8534 | 31.32 | 2 | 179.0 | 40.9 | 33.9 | 31.5 |
| 2 −1 0 | 2.8291 | 31.60 | 2 | 148.1 | 27.5 | 17.4 | 8.2 |
| 2 0 −1 | 2.7960 | 31.98 | 2 | 96.3 | 11.3 | 9.1 | 2.2 |
| 1 1 2 | 2.7909 | 32.04 | 2 | 144.1 | 25.2 | 16.7 | 7.3 |
| 0 3 −2 | 2.7820 | 32.15 | 2 | 37.0 | 1.7 | 31.8 | 26.4 |
| 1 −1 3 | 2.7243 | 32.85 | 2 | 145.1 | 24.2 | 7.8 | 1.5 |
| 1 −3 1 | 2.7231 | 32.86 | 2 | 98.8 | 11.2 | 12.7 | 4.0 |
| 2 −1 1 | 2.7170 | 32.94 | 2 | 83.4 | 8.0 | 31.0 | 24.0 |
| 0 3 0 | 2.7166 | 32.94 | 2 | 215.1 | 52.9 | 21.4 | 11.4 |
| −2 1 1 | 2.6782 | 33.43 | 2 | 12.5 | 0.2 | 26.5 | 17.1 |
| 1 −2 3 | 2.6235 | 34.15 | 2 | 109.1 | 12.6 | 23.5 | 12.9 |
| 0 2 2 | 2.6017 | 34.44 | 2 | 49.8 | 2.6 | 43.1 | 42.8 |
| 1 2 −3 | 2.5911 | 34.59 | 2 | 152.8 | 24.0 | 10.1 | 2.3 |
| 2 1 0 | 2.5750 | 34.81 | 2 | 135.1 | 18.5 | 2.9 | 0.2 |
| 0 1 3 | 2.5345 | 35.39 | 2 | 122.3 | 14.7 | 29.1 | 18.6 |
| 2 −2 0 | 2.5224 | 35.56 | 2 | 116.9 | 13.2 | 29.0 | 18.3 |
| −1 2 2 | 2.5150 | 35.67 | 2 | 151.3 | 22.0 | 16.1 | 5.6 |
| 0 3 −3 | 2.4727 | 36.30 | 2 | 110.4 | 11.3 | 64.6 | 87.2 |
| 1 3 −2 | 2.4118 | 37.25 | 2 | 164.3 | 23.6 | 4.7 | 0.4 |
| 0 3 1 | 2.3827 | 37.72 | 2 | 60.5 | 3.1 | 52.8 | 54.3 |
| −2 1 2 | 2.3644 | 38.03 | 2 | 134.9 | 15.2 | 9.8 | 1.9 |
| 2 1 1 | 2.3564 | 38.16 | 2 | 28.2 | 0.7 | 32.2 | 19.8 |
| −2 2 1 | 2.3504 | 38.26 | 2 | 57.7 | 2.7 | 27.2 | 14.0 |
| 2 −2 2 | 2.3285 | 38.64 | 2 | 92.0 | 6.8 | 47.1 | 41.4 |
| 0 2 −4 | 2.3241 | 38.71 | 2 | 129.6 | 13.5 | 7.9 | 1.2 |
| 1 −3 3 | 2.3190 | 38.80 | 2 | 120.1 | 11.5 | 36.0 | 24.1 |
| 2 0 2 | 2.3087 | 38.98 | 2 | 117.5 | 10.9 | 19.5 | 7.0 |
| 2 2 −1 | 2.2631 | 39.80 | 2 | 39.4 | 1.2 | 44.4 | 34.8 |
| 1 2 2 | 2.2429 | 40.17 | 2 | 60.1 | 2.7 | 39.5 | 27.2 |
| 1 1 −4 | 2.2369 | 40.29 | 2 | 121.8 | 10.9 | 23.1 | 9.3 |
| 0 0 4 | 2.2363 | 40.30 | 2 | 15.7 | 0.2 | 60.1 | 62.5 |
| 1 1 3 | 2.2143 | 40.72 | 2 | 40.7 | 1.2 | 27.5 | 12.8 |
| 2 2 −2 | 2.2002 | 40.99 | 2 | 142.4 | 14.4 | 53.2 | 47.6 |
| 2 2 0 | 2.1878 | 41.23 | 2 | 151.8 | 16.1 | 70.6 | 82.8 |
| 2 −3 1 | 2.1756 | 41.47 | 2 | 78.3 | 4.2 | 47.6 | 37.2 |
| 2 1 −3 | 2.1671 | 41.64 | 2 | 137.0 | 12.8 | 59.8 | 58.4 |
| 2 0 −3 | 2.1663 | 41.66 | 2 | 112.8 | 8.7 | 27.2 | 12.1 |
| 1 2 −4 | 2.1618 | 41.75 | 2 | 76.7 | 4.0 | 41.8 | 28.4 |
| 0 4 −2 | 2.1525 | 41.94 | 2 | 134.4 | 12.1 | 9.2 | 1.4 |
| 1 0 −4 | 2.1524 | 41.94 | 2 | 83.8 | 4.7 | 59.4 | 56.9 |
| 1 −1 4 | 2.1490 | 42.01 | 2 | 65.2 | 2.8 | 28.4 | 13.0 |
| 2 −3 0 | 2.1344 | 42.31 | 2 | 147.4 | 14.3 | 63.9 | 64.7 |
| 0 3 −4 | 2.1181 | 42.65 | 2 | 140.2 | 12.7 | 47.8 | 35.7 |
| 1 −4 1 | 2.1110 | 42.80 | 2 | 51.7 | 1.7 | 29.8 | 13.8 |
| 0 2 3 | 2.0897 | 43.26 | 2 | 91.8 | 5.3 | 49.9 | 38.0 |
| −2 2 2 | 2.0857 | 43.35 | 2 | 57.4 | 2.1 | 33.2 | 16.7 |
| 1 3 1 | 2.0853 | 43.36 | 2 | 169.2 | 17.9 | 26.3 | 10.5 |
| 2 −1 3 | 2.0784 | 43.51 | 2 | 116.9 | 8.5 | 39.7 | 23.8 |
| 2 1 2 | 2.0656 | 43.79 | 2 | 76.5 | 3.6 | 29.0 | 12.5 |
| 2 −2 3 | 2.0603 | 43.91 | 2 | 142.0 | 12.2 | 33.1 | 16.3 |
| 0 3 2 | 2.0337 | 44.51 | 2 | 57.4 | 1.9 | 39.6 | 22.7 |
| −2 1 3 | 2.0272 | 44.67 | 2 | 119.4 | 8.3 | 56.3 | 45.8 |
| 1 0 4 | 2.0183 | 44.87 | 2 | 98.3 | 5.6 | 28.2 | 11.4 |
| −1 3 2 | 2.0175 | 44.89 | 2 | 159.1 | 14.6 | 34.5 | 17.0 |
| 1 −4 0 | 2.0173 | 44.90 | 2 | 111.0 | 7.1 | 31.6 | 14.3 |
| 1 −3 4 | 2.0040 | 45.21 | 2 | 77.0 | 3.4 | 25.9 | 9.5 |
| 0 1 4 | 1.9899 | 45.55 | 2 | 162.8 | 14.8 | 47.7 | 31.8 |
| −2 3 1 | 1.9891 | 45.57 | 2 | 99.7 | 5.5 | 33.7 | 15.9 |
| 1 4 −1 | 1.9290 | 47.07 | 2 | 130.9 | 8.9 | 64.8 | 55.4 |
| 2 3 −1 | 1.9101 | 47.57 | 2 | 135.5 | 9.3 | 17.3 | 3.9 |
| 2 3 −2 | 1.9034 | 47.75 | 2 | 139.8 | 9.8 | 22.7 | 6.6 |
| 3 0 0 | 1.9023 | 47.77 | 2 | 123.9 | 7.7 | 37.2 | 17.8 |
| 0 1 −5 | 1.8878 | 48.16 | 2 | 162.1 | 12.9 | 58.8 | 43.8 |
| 2 1 −4 | 1.8777 | 48.44 | 2 | 144.3 | 10.1 | 49.6 | 31.0 |
| 1 2 3 | 1.8773 | 48.45 | 2 | 197.6 | 19.0 | 45.6 | 26.1 |
| 3 −1 1 | 1.8692 | 48.67 | 2 | 107.2 | 5.5 | 27.6 | 9.5 |
| 2 −4 1 | 1.8432 | 49.41 | 2 | 171.1 | 13.6 | 43.9 | 23.4 |
| 3 −2 1 | 1.8179 | 50.14 | 2 | 173.4 | 13.5 | 42.0 | 20.9 |
| 3 1 −1 | 1.8172 | 50.16 | 2 | 75.8 | 2.6 | 42.0 | 20.9 |
| 2 3 −3 | 1.8168 | 50.17 | 2 | 122.8 | 6.8 | 37.6 | 16.8 |
| −2 2 3 | 1.8145 | 50.24 | 2 | 148.3 | 9.8 | 27.8 | 9.1 |
| 1 2 −5 | 1.8137 | 50.26 | 2 | 128.6 | 7.4 | 28.4 | 9.5 |
| 2 2 2 | 1.7925 | 50.90 | 2 | 27.7 | 0.3 | 34.8 | 14.0 |
| 2 −2 4 | 1.7912 | 50.94 | 2 | 94.6 | 3.9 | 48.2 | 26.9 |
| 0 0 5 | 1.7890 | 51.01 | 2 | 78.3 | 2.6 | 29.8 | 10.2 |
| 2 1 3 | 1.7856 | 51.11 | 2 | 177.9 | 13.6 | 49.8 | 28.5 |
| 1 −2 5 | 1.7814 | 51.24 | 2 | 195.1 | 16.3 | 33.2 | 12.6 |
| 3 1 −2 | 1.7682 | 51.65 | 2 | 205.7 | 17.8 | 38.1 | 16.4 |
| 0 3 3 | 1.7344 | 52.73 | 2 | 168.9 | 11.4 | 23.5 | 6.0 |
| −1 3 3 | 1.7339 | 52.75 | 2 | 105.7 | 4.5 | 38.6 | 16.3 |
| 2 −4 3 | 1.7301 | 52.88 | 2 | 139.8 | 7.8 | 43.3 | 20.4 |
| 1 3 −5 | 1.7179 | 53.28 | 2 | 152.2 | 9.1 | 30.6 | 10.1 |
| 0 5 −1 | 1.7100 | 53.55 | 2 | 136.9 | 7.3 | 64.7 | 44.6 |
| 3 1 1 | 1.7055 | 53.70 | 2 | 162.1 | 10.1 | 20.7 | 4.6 |
| 2 3 1 | 1.7021 | 53.82 | 2 | 142.2 | 7.7 | 49.9 | 26.3 |
| 2 3 −4 | 1.6786 | 54.63 | 2 | 158.4 | 9.3 | 36.6 | 13.8 |
| −3 2 2 | 1.6596 | 55.31 | 2 | 184.4 | 12.2 | 38.4 | 14.9 |
| 0 4 −5 | 1.6536 | 55.53 | 2 | 180.4 | 11.6 | 59.5 | 35.6 |
| 3 2 0 | 1.6322 | 56.32 | 2 | 87.4 | 2.6 | 38.3 | 14.4 |
| 2 4 −2 | 1.6317 | 56.34 | 2 | 65.9 | 1.5 | 33.9 | 11.3 |
| 1 −4 5 | 1.6032 | 57.43 | 2 | 83.4 | 2.3 | 33.3 | 10.6 |
| 2 −4 4 | 1.5983 | 57.62 | 2 | 159.4 | 8.3 | 50.4 | 24.0 |
| 1 2 4 | 1.5938 | 57.81 | 2 | 19.4 | 0.1 | 33.5 | 10.6 |
| −2 3 3 | 1.5927 | 57.85 | 2 | 112.0 | 4.1 | 40.4 | 15.4 |
| 2 2 3 | 1.5813 | 58.30 | 2 | 121.3 | 4.7 | 35.4 | 11.7 |
| 1 5 −3 | 1.5809 | 58.32 | 2 | 174.5 | 9.7 | 44.0 | 18.0 |
| −2 2 4 | 1.5761 | 58.52 | 2 | 123.1 | 4.8 | 42.2 | 16.5 |
| 0 1 −6 | 1.5642 | 59.00 | 2 | 44.1 | 0.6 | 41.0 | 15.4 |
| 3 2 1 | 1.5472 | 59.72 | 2 | 135.1 | 5.5 | 39.3 | 13.9 |
| −2 4 2 | 1.5390 | 60.07 | 2 | 155.1 | 7.2 | 43.2 | 16.6 |
| 2 −5 3 | 1.5277 | 60.56 | 2 | 131.6 | 5.1 | 34.8 | 10.6 |
| 2 3 −5 | 1.5217 | 60.82 | 2 | 128.8 | 4.8 | 39.5 | 13.6 |
| 3 3 −1 | 1.5019 | 61.71 | 2 | 89.4 | 2.2 | 43.4 | 16.1 |
| 1 3 −6 | 1.5000 | 61.80 | 2 | 77.6 | 1.7 | 37.6 | 12.1 |
| 1 −1 6 | 1.4823 | 62.62 | 2 | 156.2 | 6.6 | 42.8 | 15.3 |
| −3 1 4 | 1.4664 | 63.38 | 2 | 95.0 | 2.4 | 34.7 | 9.9 |
| 0 4 3 | 1.4650 | 63.45 | 2 | 133.6 | 4.7 | 39.5 | 12.8 |
| 4 −1 0 | 1.4427 | 64.54 | 2 | 196.9 | 9.9 | 86.5 | 59.9 |
| −4 1 1 | 1.4322 | 65.07 | 2 | 121.1 | 3.7 | 56.7 | 25.4 |
| 0 6 −1 | 1.4167 | 65.87 | 2 | 119.9 | 3.5 | 55.5 | 24.0 |
| 1 3 4 | 1.3962 | 66.97 | 2 | 125.3 | 3.7 | 34.9 | 9.3 |
| 3 3 −4 | 1.3961 | 66.97 | 2 | 107.6 | 2.7 | 41.4 | 13.0 |
| −3 3 3 | 1.3905 | 67.28 | 2 | 137.5 | 4.4 | 49.7 | 18.7 |
| 4 0 1 | 1.3886 | 67.38 | 2 | 127.5 | 3.8 | 39.3 | 11.6 |
| 2 3 −6 | 1.3687 | 68.50 | 2 | 82.0 | 1.5 | 39.5 | 11.5 |
| 1 6 −2 | 1.3589 | 69.06 | 2 | 165.6 | 6.0 | 44.4 | 14.3 |
| 2 5 −4 | 1.3526 | 69.43 | 2 | 19.2 | 0.1 | 48.2 | 16.8 |
| 0 3 −7 | 1.3473 | 69.74 | 2 | 95.0 | 2.0 | 40.4 | 11.8 |

## Limits

As a test, six supercells were drawn from the harmonic phonons' own distribution of displacements, with zero-point motion. This is the rms force that the harmonic constants miss in them, as a share of the whole, at the first of 100, 300 and 600 K where it passes 40%. A large share need not shift an element's mean frequency much.

| T (K) | All atoms of S134 | Li | O | Cr | Cu | Pa |
| --- | --- | --- | --- | --- | --- | --- |
| 300 | 59% | 81% | 63% | 30% | 97% | 35% |

Texture, absorption, anomalous scattering and diffuse scattering are left out. The peaks' angles have no error bar, since PET-OMat's relaxed structure is too far from DFT's for their lines to be compared. No thermal expansion could be calculated for S134, so its cell is the static one, and a warm sample's lines would shift. For these phonons DFT's structure of S134 was relaxed afresh in PET-OMat, which changed it by 23.5% in volume and up to 0.99 Å in an atom's place. Only the thermal motion and expansion come from the result, which can differ from the search's structure too. With the force constants interpolated between the supercell's own wave vectors, S134 has imaginary modes down to 0.41i THz, which are left out of any sum that meets them. At q = (1/5, −1/5, 0) in the conventional cell's reciprocal axes, interpolation gives 0.41i THz, and a supercell that holds that wave vector gives 0.50 THz. So that mode is an artefact of the interpolation. False softness tends to overstate the atoms' thermal motion, and makes other values that hang on the lowest modes less sure. In S134 59% of the rms force at 300 K isn't harmonic, so its values at that temperature and above are rough. No separate long-range electric term is added to the phonons, so the splitting of longitudinal from transverse optical modes is missing at Γ and rough near it.
